# Growing a film: the amorphous limit and substrates: LiCrGaCuCl6, polymorph F1

The nominal charges in LiCrGaCuCl6 are Li +1, Cr +3, Ga +1, Cu +1 and Cl -1.

Five copies of S1, of 100 atoms each, were melted in the learned potential at 1600 K, which is superheated and no melting point, and held there for 8 ps. Each liquid was relaxed as it stood, and also cooled from 1200 to 320 K at 27.5 K/ps and then relaxed.

To melt it, the crystal was expanded and heated in steps. The slowest element's mean square displacement in each step, as the median of the five, and then in each held liquid over its second half:
```
1200 K  0.93 Å²
1600 K  5.34 Å²
in the liquids: 14.4 11.2 6.4 13.7 4.7 Å²
```

Energies in meV/atom at 0 K. Strongest Bragg peak (S1 has 0.94; above 0.5 not counted as a glass). Share of the nominal anions bonded to another one.
```
melt  quench   E - E(S1)  V/V(S1)  Bragg peak  paired anions
   1  at once      +79.5     1.08        0.18           0.00
   2  at once      +65.7     1.08        0.15           0.00
   3  at once      +75.4     1.12        0.26           0.00
   4  at once      +75.9     1.11        0.26           0.00
   5  at once      +54.4     1.05        0.39           0.00
   1  cooled       +58.4     1.09        0.26           0.00
   2  cooled       +51.3     1.07        0.18           0.00
   3  cooled       +61.4     1.14        0.23           0.00
   4  cooled       +54.4     1.08        0.24           0.00
   5  cooled       +50.8     1.09        0.18           0.00
at once: 5 glasses, lowest +54.4, mean +70.2, standard deviation 10.2
cooled: 5 glasses, lowest +50.8, mean +55.3, standard deviation 4.6
```

The samples are small and were cooled in picoseconds, so a real amorphous film would lie lower, and the limit is an upper bound. The standard deviation is between melts, and leaves out the error of the potential. Only lattices were compared, with nothing calculated of the interface or of reactions at it. Matches in large cells often arise by chance.

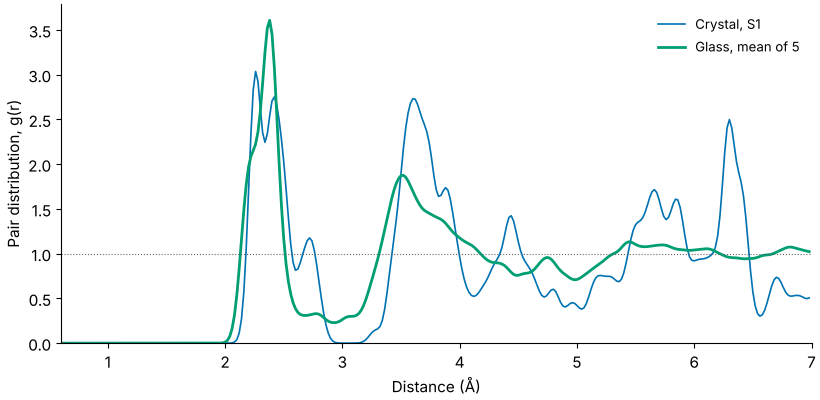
The pair distribution of all atoms in S1 and in the cooled glasses, broadened by 0.05 Å.

Each close polymorph's matches follow. Planes are indexed in the conventional cell on the first line, and a positive strain stretches the film.

```
F1: P1, a b c 6.255 6.258 13.338, angles 90.1 101.1 118.4, from DFT, at this ordering's positions with shared sites taken as one
substrate  face        film plane  cells, film:substrate  area (Å²)  film's strains (%)
BaF2       (1 1 0)     (1 0 0)                       1:3       80.6  -1.45 -1.96
substrates that match: 1 of 29
```

```
S12: P1, a b c 6.197 6.295 13.131, angles 87.6 88.6 60.6, from DFT
substrate  face        film plane  cells, film:substrate  area (Å²)  film's strains (%)
SiC        (0 0 0 1)   (0 0 1)                       1:4       32.7  -0.80 -2.92
AlN        (0 0 0 1)   (0 0 1)                       1:4       33.3  +0.09 -2.06
BaF2       (1 1 0)     (0 1 0)                       1:3       80.6  +0.76 -1.62
LiF        (0 0 1)     (0 1 1)                      1:11       87.0  +1.82 -1.87
MgF2       (1 1 0)     (0 1 0)                       1:4       78.8  -0.28 -2.92
substrates that match: 5 of 29
```

```
S7: P1, a b c 6.259 6.265 13.388, angles 77.8 89.7 61.7, from DFT
substrate  face        film plane  cells, film:substrate  area (Å²)  film's strains (%)
BaF2       (1 1 0)     (0 1 0)                       1:3       80.6  -1.42 -2.36
substrates that match: 1 of 29
```

```
S5: P1, a b c 6.252 6.279 13.029, angles 91.5 91.4 118.4, from DFT
substrate  face        film plane  cells, film:substrate  area (Å²)  film's strains (%)
LiF        (0 0 1)     (0 1 -1)                     1:11       87.0  +1.70 -1.82
BaF2       (1 1 0)     (0 1 0)                       1:3       80.6  +1.00 -1.95
TiO2       (0 0 1)     (1 -1 0)                      1:4       84.0  +2.87 -2.19
substrates that match: 3 of 29
```

```
S21: P1, a b c 6.256 6.263 26.329, angles 84.8 89.9 61.8, from DFT
substrates that match: 0 of 29
```

```
S4: P1, a b c 6.242 6.255 13.395, angles 96.4 97.0 118.1, from DFT
substrate  face        film plane  cells, film:substrate  area (Å²)  film's strains (%)
AlN        (0 0 0 1)   (0 1 -1)                     1:10       83.3  +0.52 -0.73
SiC        (0 0 0 1)   (0 1 0)                      1:10       81.8  +0.18 -1.56
substrates that match: 2 of 29
```

```
S11: P1, a b c 6.202 6.294 13.504, angles 100.9 91.5 119.3, from DFT
substrate  face        film plane  cells, film:substrate  area (Å²)  film's strains (%)
SiC        (0 0 0 1)   (0 0 1)                       1:4       32.7  -0.86 -2.99
AlN        (0 0 0 1)   (0 0 1)                       1:4       33.3  +0.02 -2.12
substrates that match: 2 of 29
```

```
S6: P1, a b c 6.236 6.265 13.129, angles 85.7 83.4 61.7, from DFT
substrate  face        film plane  cells, film:substrate  area (Å²)  film's strains (%)
LiF        (0 0 1)     (1 1 1)                      1:11       87.0  +1.70 -2.01
SiC        (0 0 0 1)   (0 1 0)                      1:10       81.8  +2.08 -1.41
TiO2       (0 0 1)     (1 1 0)                       1:4       84.0  +2.18 -2.31
MgF2       (0 0 1)     (1 1 0)                       1:4       84.5  +2.46 -2.04
CdTe       (0 0 1)     (1 1 0)                       1:4       85.1  +2.85 -1.67
AlN        (0 0 0 1)   (0 1 0)                      1:10       83.3  +2.99 -0.53
substrates that match: 6 of 29
```

```
S13: P1, a b c 6.250 6.262 13.399, angles 79.0 89.9 61.7, from DFT
substrate  face        film plane  cells, film:substrate  area (Å²)  film's strains (%)
BaF2       (1 1 0)     (0 1 0)                       1:3       80.6  -1.35 -2.38
substrates that match: 1 of 29
```

Those substrates' conventional cells, in Å, as relaxed in r²SCAN+rVV10:
```
BaF2     Fm-3m     6.166 6.166 6.166
SiC      P6_3mc    3.074 3.074 10.063
AlN      P6_3mc    3.101 3.101 4.969
LiF      Fm-3m     3.977 3.977 3.977
MgF2     P4_2/mnm  4.595 4.595 3.030
TiO2     P4_2/mnm  4.583 4.583 2.951
CdTe     F-43m     6.523 6.523 6.523
```
